# The electronic properties of each polymorph of Na8Li7Ga7Cu8Br30

The nominal charges in Na8Li7Ga7Cu8Br30 are Na +1, Li +1, Ga +1, Cu +1 and Br -1. A search with a learned interatomic potential found its low states, of which a few were chosen to stand for the rest. The states were relaxed in DFT (VASP 6.6.1, r²SCAN+rVV10, PAW, a cutoff of 600 eV, no spin-orbit coupling and no U), keeping their symmetry. They were picked by the potential's energies, as the lowest states of the close polymorphs and of some unlike ones, with samples of the orderings, so some low states are left out. The relaxations used a coarser k-mesh than the final energies and bands. A structure is given by its space group, its conventional cell in Å and degrees, and one atom of each site, with its Wyckoff position and fractional coordinates. Wave vectors and meshes refer to the primitive cell that was calculated, which isn't always the one printed. An atom's neighbours are those within 1.2 times the distance of its nearest, with each distance scaled by the two atoms' covalent radii, and any within the sum of those radii.

The states, with their space group (at a looser tolerance than in the listed structures), their energy in meV per atom above the lowest in DFT and in the learned potential, their volume in Å³/atom, and their r²SCAN+rVV10 gap in eV:
S4 (an ordered state), P1: 0.0, +0.1, 24.20, 1.61 (3.36 in the hybrid)
F1-3 (an ordered state), P1: +0.1, +0.1, 24.52, 1.71 (3.27 in the hybrid)
S8 (an ordered state), P1: +1.0, +0.7, 24.47, 1.87 (3.56 in the hybrid)
F1-10 (an ordered state), P1: +1.4, +0.6, 24.59, 1.91 (3.50 in the hybrid)
F1-1 (one ordering of polymorph F1), P1: +3.1, 0.0, 24.53, 1.93 (3.62 in the hybrid)
F1-18 (an ordered state), P1: +4.9, +0.9, 24.49, 1.95 (3.68 in the hybrid)
F1-258 (an ordering of polymorph F1), P1: +9.0, +4.3, 24.69, 1.93 (3.68 in the hybrid)
S26 (an ordered state), P1: +13.5, +1.6, 24.90, 1.94 (3.71 in the hybrid), not fully relaxed
S44 (an ordered state), P1: +13.6, +2.2, 24.81, 1.93 (3.64 in the hybrid)
S21 (an ordered state of polymorph S44), P1: +13.9, +1.5, 24.90, 2.08 (3.86 in the hybrid), not fully relaxed
S88 (an ordered state of polymorph S26), P1: +14.5, +3.1, 24.76, 1.93 (3.64 in the hybrid)
F1-619 (an ordering of polymorph F1), P1: +15.3, +9.9, 24.55, 1.72 (3.50 in the hybrid), not fully relaxed
F1-1034 (an ordering of polymorph F1), P1: +17.4, +16.0, 25.00, 2.07 (3.84 in the hybrid)
F1-SQS (a special quasirandom structure of polymorph F1), P1: +44.9, +24.0, 24.52, 2.28 (4.11 in the hybrid)
The hybrid's share of exact exchange is 1/ε∞. For F1-1, F1-SQS, F1-619, F1-258, F1-1034, F1-3, S8, F1-10, S26, S88, F1-18, S21 and S44 it was taken from another low structure's ε∞. Any other ordering takes its framework's.

The polymorphs in DFT, with the static energy of the lowest state calculated for each, in meV per atom above the lowest of all and then against the competing mixture:
S4: 0.0, +154.7
F1-3: +0.1, +154.7
S8: +1.0, +155.6
F1-10: +1.4, +156.0
F1: +3.1, +157.8
F1-18: +4.9, +159.6
S26: +13.5, +168.1
S44: +13.6, +168.2
In static DFT Na8Li7Ga7Cu8Br30 lies 154.7 meV/atom above NaBr, LiBr, NaGaBr4 and GaCu4, which are DFT's lowest mixture of the solids that the potential put in a mixture at any temperature. With the potential's free energies shifted by DFT, the lowest polymorph with DFT and its free energy above the products in meV per atom are S4 at +149.2 at 100 K, S4 at +141.9 at 300 K, S4 at +135.9 at 450 K, F1 at +125.7 at 600 K and F1 at +130.1 at 900 K. On that basis, at 100, 300, 450 and 600 K Na8Li7Ga7Cu8Br30 is unstable, and would split into GaCu4, LiBr, NaBr and NaGaBr4; at 900 K it is unstable, and would split into GaCu4, NaBr, NaLiBr2 and GaBr3 gas.

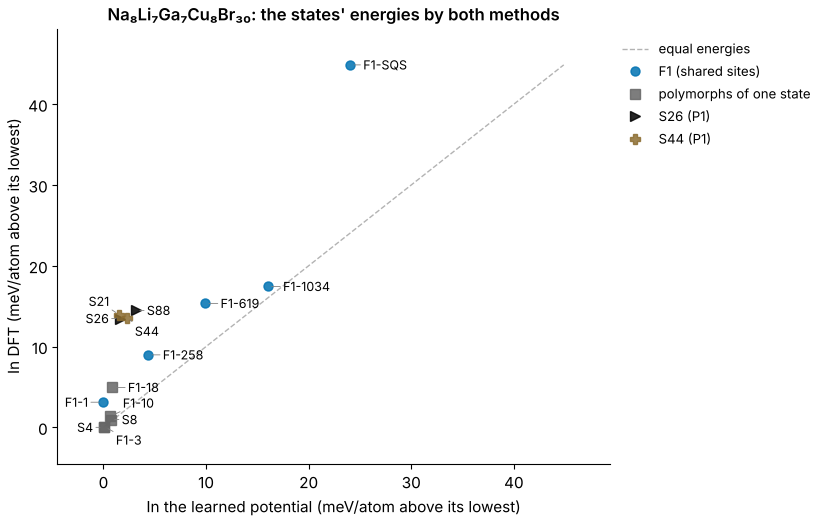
The static energies of the 14 states calculated in r²SCAN+rVV10 against the learned potential's, by polymorph. DFT puts S4 lowest, and the potential's lowest of these, F1-1, 3.1 meV/atom above it. After a common shift the two differ by 6.1 meV/atom, as a root mean square.

## Each polymorph's properties

Each polymorph has its own properties, averaged over its own orderings and no others. An ordering's share is the potential's, for all the orderings that it stands for, times the Boltzmann factor of what DFT changes in the energy of its cell. Where one ordering's DFT energy is rough, its polymorph keeps the potential's shares, and DFT moves no weight. An error of 1 meV per atom in a large cell is several kT, so DFT's shares can fall on one ordering by chance, and the average under the potential's own shares follows in brackets. The spread is that over the orderings. The polymorphs' properties are for static structures, with no thermal expansion and no shift of the gap by vibrations.

Polymorph S4, which is taken as one ordered structure:
volume: 24.20 Å³/atom
r²SCAN+rVV10 gap: 1.608 eV
r²SCAN+rVV10 direct gap: 1.641 eV
gap in the hybrid: 3.356 eV
mean inverse hole mass: 0.15 per electron mass
mean inverse electron mass: 1.04 per electron mass
framework's ε∞: 4.36

Polymorph F1-3, which is taken as one ordered structure:
volume: 24.52 Å³/atom
r²SCAN+rVV10 gap: 1.714 eV
r²SCAN+rVV10 direct gap: 1.722 eV
gap in the hybrid: 3.274 eV
mean inverse hole mass: 0.20 per electron mass
mean inverse electron mass: 0.17 per electron mass

Polymorph S8, which is taken as one ordered structure:
volume: 24.47 Å³/atom
r²SCAN+rVV10 gap: 1.867 eV
r²SCAN+rVV10 direct gap: 1.873 eV
gap in the hybrid: 3.556 eV
mean inverse hole mass: 0.06 per electron mass
mean inverse electron mass: 0.40 per electron mass

Polymorph F1-10, which is taken as one ordered structure:
volume: 24.59 Å³/atom
r²SCAN+rVV10 gap: 1.913 eV
r²SCAN+rVV10 direct gap: 1.919 eV
gap in the hybrid: 3.505 eV
mean inverse hole mass: 0.12 per electron mass
mean inverse electron mass: 0.50 per electron mass

Polymorph F1 at 100 K: F1-1 100%. That is 1.0 effective orderings, and the weights are the potential's.
volume: 24.53 Å³/atom, spread 0.00 (24.53)
r²SCAN+rVV10 gap: 1.933 eV
r²SCAN+rVV10 direct gap: 1.961 eV
gap in the hybrid: 3.620 eV, spread 0.000 (3.620)
mean inverse hole mass: 0.14 per electron mass, spread 0.00 (0.14)
mean inverse electron mass: 0.36 per electron mass, spread 0.00 (0.36)

Polymorph F1 at 200 K: F1-1 98%, F1-258 2.0%. That is 1.0 effective orderings, and the weights are the potential's.
volume: 24.53 Å³/atom, spread 0.02 (24.53)
r²SCAN+rVV10 gap: 1.933 eV, spread 0.000 (1.933)
r²SCAN+rVV10 direct gap: 1.961 eV, spread 0.000 (1.961)
gap in the hybrid: 3.621 eV, spread 0.009 (3.621)
mean inverse hole mass: 0.14 per electron mass, spread 0.01 (0.14)
mean inverse electron mass: 0.36 per electron mass, spread 0.01 (0.36)

Polymorph F1 at 300 K: F1-1 72%, F1-258 28%. That is 1.7 effective orderings, and the weights are the potential's.
volume: 24.57 Å³/atom, spread 0.07 (24.57)
r²SCAN+rVV10 gap: 1.933 eV, spread 0.010 (1.933)
r²SCAN+rVV10 direct gap: 1.960 eV, spread 0.012 (1.960)
gap in the hybrid: 3.637 eV, spread 0.029 (3.637)
mean inverse hole mass: 0.15 per electron mass, spread 0.03 (0.15)
mean inverse electron mass: 0.39 per electron mass, spread 0.04 (0.39)

Polymorph F1 at 450 K: F1-258 65%, F1-619 18%, F1-1 17%. That is 2.0 effective orderings, and the weights are the potential's.
volume: 24.64 Å³/atom, spread 0.07 (24.64)
r²SCAN+rVV10 gap: 1.896 eV, spread 0.080 (1.896)
r²SCAN+rVV10 direct gap: 1.918 eV, spread 0.091 (1.918)
gap in the hybrid: 3.641 eV, spread 0.067 (3.641)
mean inverse hole mass: 0.17 per electron mass, spread 0.05 (0.17)
mean inverse electron mass: 0.43 per electron mass, spread 0.04 (0.43)

Polymorph F1 at 600 K: F1-619 58%, F1-258 39%, F1-1 2.7%. That is 2.0 effective orderings, and the weights are the potential's.
volume: 24.60 Å³/atom, spread 0.07 (24.60)
r²SCAN+rVV10 gap: 1.810 eV, spread 0.105 (1.810)
r²SCAN+rVV10 direct gap: 1.822 eV, spread 0.118 (1.822)
gap in the hybrid: 3.578 eV, spread 0.088 (3.578)
mean inverse hole mass: 0.13 per electron mass, spread 0.06 (0.13)
mean inverse electron mass: 0.42 per electron mass, spread 0.03 (0.42)

Polymorph F1 at 750 K: F1-619 79%, F1-258 19%, F1-1034 2.1%. That is 1.5 effective orderings, and the weights are the potential's.
volume: 24.58 Å³/atom, spread 0.08 (24.58)
r²SCAN+rVV10 gap: 1.770 eV, spread 0.094 (1.770)
r²SCAN+rVV10 direct gap: 1.776 eV, spread 0.104 (1.776)
gap in the hybrid: 3.546 eV, spread 0.082 (3.546)
mean inverse hole mass: 0.10 per electron mass, spread 0.05 (0.10)
mean inverse electron mass: 0.41 per electron mass, spread 0.03 (0.41)

Polymorph F1 at 900 K: F1-619 84%, F1-258 10%, F1-1034 5.6%. That is 1.4 effective orderings, and the weights are the potential's.
volume: 24.59 Å³/atom, spread 0.11 (24.59)
r²SCAN+rVV10 gap: 1.764 eV, spread 0.098 (1.764)
r²SCAN+rVV10 direct gap: 1.767 eV, spread 0.105 (1.767)
gap in the hybrid: 3.542 eV, spread 0.091 (3.542)
mean inverse hole mass: 0.09 per electron mass, spread 0.04 (0.09)
mean inverse electron mass: 0.40 per electron mass, spread 0.05 (0.40)

Polymorph F1 at 1050 K: F1-619 82%, F1-1034 12%, F1-258 6.4%. That is 1.4 effective orderings, and the weights are the potential's.
volume: 24.61 Å³/atom, spread 0.15 (24.61)
r²SCAN+rVV10 gap: 1.776 eV, spread 0.118 (1.776)
r²SCAN+rVV10 direct gap: 1.779 eV, spread 0.124 (1.779)
gap in the hybrid: 3.556 eV, spread 0.113 (3.556)
mean inverse hole mass: 0.09 per electron mass, spread 0.03 (0.09)
mean inverse electron mass: 0.39 per electron mass, spread 0.06 (0.39)

Polymorph F1 at 1200 K: F1-619 75%, F1-1034 21%, F1-258 4.1%. That is 1.6 effective orderings, and the weights are the potential's.
volume: 24.65 Å³/atom, spread 0.18 (24.65)
r²SCAN+rVV10 gap: 1.802 eV, spread 0.142 (1.802)
r²SCAN+rVV10 direct gap: 1.806 eV, spread 0.148 (1.806)
gap in the hybrid: 3.582 eV, spread 0.138 (3.582)
mean inverse hole mass: 0.09 per electron mass, spread 0.02 (0.09)
mean inverse electron mass: 0.37 per electron mass, spread 0.08 (0.37)

Polymorph F1 at 1500 K: F1-619 53%, F1-1034 45%, F1-258 1.8%. That is 2.1 effective orderings, and the weights are the potential's.
volume: 24.76 Å³/atom, spread 0.22 (24.76)
r²SCAN+rVV10 gap: 1.882 eV, spread 0.171 (1.882)
r²SCAN+rVV10 direct gap: 1.889 eV, spread 0.178 (1.889)
gap in the hybrid: 3.661 eV, spread 0.168 (3.661)
mean inverse hole mass: 0.08 per electron mass, spread 0.02 (0.08)
mean inverse electron mass: 0.32 per electron mass, spread 0.09 (0.32)

Polymorph F1 at 1800 K: F1-1034 68%, F1-619 32%. That is 1.8 effective orderings, and the weights are the potential's.
volume: 24.86 Å³/atom, spread 0.21 (24.86)
r²SCAN+rVV10 gap: 1.957 eV, spread 0.161 (1.957)
r²SCAN+rVV10 direct gap: 1.967 eV, spread 0.167 (1.967)
gap in the hybrid: 3.736 eV, spread 0.158 (3.736)
mean inverse hole mass: 0.08 per electron mass, spread 0.01 (0.08)
mean inverse electron mass: 0.28 per electron mass, spread 0.09 (0.28)

Polymorph F1-18, which is taken as one ordered structure:
volume: 24.49 Å³/atom
r²SCAN+rVV10 gap: 1.953 eV
r²SCAN+rVV10 direct gap: 1.953 eV
gap in the hybrid: 3.685 eV
mean inverse hole mass: 0.13 per electron mass
mean inverse electron mass: 0.34 per electron mass

Polymorph S26 at 100 K, from its state S26 alone, its lowest in free energy:
volume: 24.90 Å³/atom
r²SCAN+rVV10 gap: 1.938 eV
r²SCAN+rVV10 direct gap: 1.941 eV
gap in the hybrid: 3.707 eV
mean inverse hole mass: 0.10 per electron mass
mean inverse electron mass: 0.20 per electron mass

Polymorph S26 at 200 K, from its state S26 alone, its lowest in free energy:
volume: 24.90 Å³/atom
r²SCAN+rVV10 gap: 1.938 eV
r²SCAN+rVV10 direct gap: 1.941 eV
gap in the hybrid: 3.707 eV
mean inverse hole mass: 0.10 per electron mass
mean inverse electron mass: 0.20 per electron mass

Polymorph S26 at 300 K, from its state S26 alone, its lowest in free energy:
volume: 24.90 Å³/atom
r²SCAN+rVV10 gap: 1.938 eV
r²SCAN+rVV10 direct gap: 1.941 eV
gap in the hybrid: 3.707 eV
mean inverse hole mass: 0.10 per electron mass
mean inverse electron mass: 0.20 per electron mass

Polymorph S26 at 450 K, from its state S88 alone, its lowest in free energy:
volume: 24.76 Å³/atom
r²SCAN+rVV10 gap: 1.934 eV
r²SCAN+rVV10 direct gap: 1.960 eV
gap in the hybrid: 3.636 eV
mean inverse hole mass: 0.11 per electron mass
mean inverse electron mass: 0.35 per electron mass

Polymorph S26 at 600 K, from its state S88 alone, its lowest in free energy:
volume: 24.76 Å³/atom
r²SCAN+rVV10 gap: 1.934 eV
r²SCAN+rVV10 direct gap: 1.960 eV
gap in the hybrid: 3.636 eV
mean inverse hole mass: 0.11 per electron mass
mean inverse electron mass: 0.35 per electron mass

Polymorph S26 at 750 K, from its state S88 alone, its lowest in free energy:
volume: 24.76 Å³/atom
r²SCAN+rVV10 gap: 1.934 eV
r²SCAN+rVV10 direct gap: 1.960 eV
gap in the hybrid: 3.636 eV
mean inverse hole mass: 0.11 per electron mass
mean inverse electron mass: 0.35 per electron mass

Polymorph S26 at 900 K, from its state S88 alone, its lowest in free energy:
volume: 24.76 Å³/atom
r²SCAN+rVV10 gap: 1.934 eV
r²SCAN+rVV10 direct gap: 1.960 eV
gap in the hybrid: 3.636 eV
mean inverse hole mass: 0.11 per electron mass
mean inverse electron mass: 0.35 per electron mass

Polymorph S26 at 1050 K, from its state S88 alone, its lowest in free energy:
volume: 24.76 Å³/atom
r²SCAN+rVV10 gap: 1.934 eV
r²SCAN+rVV10 direct gap: 1.960 eV
gap in the hybrid: 3.636 eV
mean inverse hole mass: 0.11 per electron mass
mean inverse electron mass: 0.35 per electron mass

Polymorph S26 at 1200 K, from its state S88 alone, its lowest in free energy:
volume: 24.76 Å³/atom
r²SCAN+rVV10 gap: 1.934 eV
r²SCAN+rVV10 direct gap: 1.960 eV
gap in the hybrid: 3.636 eV
mean inverse hole mass: 0.11 per electron mass
mean inverse electron mass: 0.35 per electron mass

Polymorph S26 at 1500 K, from its state S88 alone, its lowest in free energy:
volume: 24.76 Å³/atom
r²SCAN+rVV10 gap: 1.934 eV
r²SCAN+rVV10 direct gap: 1.960 eV
gap in the hybrid: 3.636 eV
mean inverse hole mass: 0.11 per electron mass
mean inverse electron mass: 0.35 per electron mass

Polymorph S26 at 1800 K, from its state S88 alone, its lowest in free energy:
volume: 24.76 Å³/atom
r²SCAN+rVV10 gap: 1.934 eV
r²SCAN+rVV10 direct gap: 1.960 eV
gap in the hybrid: 3.636 eV
mean inverse hole mass: 0.11 per electron mass
mean inverse electron mass: 0.35 per electron mass

Polymorph S44, which is taken as one ordered structure:
volume: 24.81 Å³/atom
r²SCAN+rVV10 gap: 1.931 eV
r²SCAN+rVV10 direct gap: 1.950 eV
gap in the hybrid: 3.642 eV
mean inverse hole mass: 0.14 per electron mass
mean inverse electron mass: 0.35 per electron mass

The average r²SCAN+rVV10 gap of polymorph F1 at 300 K, as each ordering's share times its value:
F1-1: 0.7193 × 1.933 = 1.3906
F1-258: 0.2783 × 1.933 = 0.5378
F1-619: 0.0024 × 1.722 = 0.0041
The sum is 1.9324 over shares of 1.0000, which gives 1.933 eV.

The average r²SCAN+rVV10 gap of polymorph F1 at 900 K, as each ordering's share times its value:
F1-619: 0.8389 × 1.722 = 1.4447
F1-258: 0.1038 × 1.933 = 0.2006
F1-1034: 0.0556 × 2.068 = 0.1150
F1-1: 0.0017 × 1.933 = 0.0033
The sum is 1.7635 over shares of 1.0000, which gives 1.764 eV.

The mean density of states of polymorph F1 at 300 K, per eV and atom, every 0.2 eV from -8 eV, with each ordering's valence top or Fermi level at 0:
0.00 0.00 0.00 0.02 0.09 0.06 0.06 0.16 0.14 0.14 0.20 0.18 0.14 0.13 0.30 0.41 0.35 0.56 0.94 1.01 1.01 1.06 1.16 1.15 1.14 1.19 1.34 1.25 1.03 0.60 0.25 0.33 0.41 0.65 0.74 0.90 1.26 1.00 0.78 0.47 0.22 0.01 0.00 0.00 0.00 0.00 0.00 0.00 0.00 0.02 0.14 0.12 0.09 0.23 0.28 0.22 0.28 0.36 0.45 0.35 0.27 0.27 0.30 0.33 0.32 0.33 0.46 0.51 0.50 0.54 0.58 0.60 0.62 0.61 0.64

The mean density of states of polymorph F1 at 900 K, per eV and atom, every 0.2 eV from -8 eV, with each ordering's valence top or Fermi level at 0:
0.00 0.00 0.01 0.12 0.04 0.04 0.11 0.05 0.16 0.15 0.16 0.22 0.13 0.17 0.28 0.36 0.48 0.59 0.92 0.95 0.96 1.06 1.13 1.19 1.16 1.27 1.32 1.27 1.04 0.54 0.38 0.32 0.33 0.34 0.55 0.72 1.40 1.19 0.81 0.55 0.34 0.02 0.00 0.00 0.00 0.00 0.00 0.00 0.03 0.09 0.05 0.11 0.15 0.29 0.26 0.25 0.29 0.32 0.34 0.36 0.30 0.22 0.29 0.33 0.37 0.35 0.48 0.53 0.53 0.59 0.62 0.61 0.62 0.64 0.67

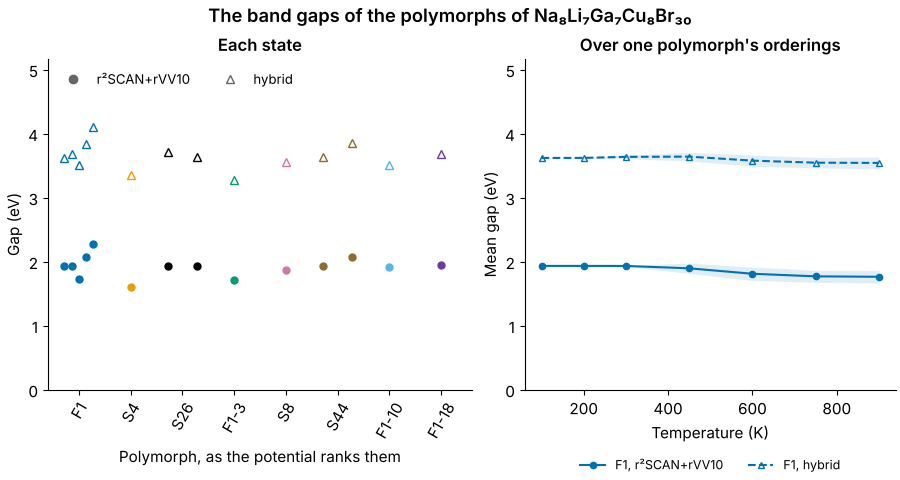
Left, the gaps of each polymorph's states that have DFT, with the hybrid's as triangles; in r²SCAN+rVV10 F1 has 1.72 to 2.28 eV, counting the cell that began quasirandom. Right, each polymorph with shared sites averaged over its own static orderings alone, with their spread shaded. In r²SCAN+rVV10 F1 has 1.93 eV at 300 K and 1.76 at 900 K.

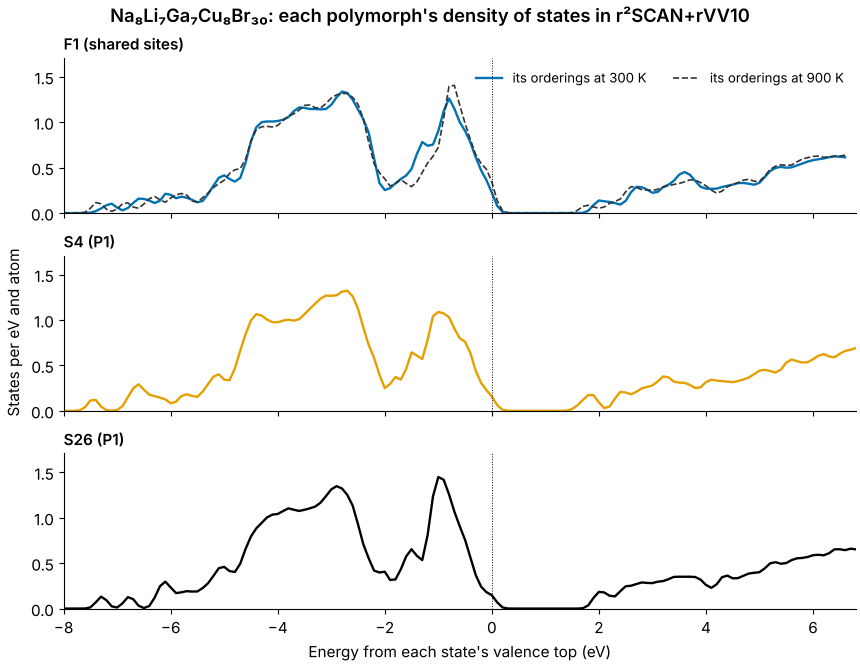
The density of states of F1, S4 and S26, the lowest 3 polymorphs in the potential at 300 K that have DFT. F1 is averaged over its own static orderings, as weighted at 300 and 900 K. Each state's valence top is put at 0, and each is smeared by 0.1 eV.
